# Phonon polaritons: K4TaNbVSbO12, polymorph S14

The nominal charges in K4TaNbVSbO12 are K +1, Ta +5, Nb +5, V +5, Sb +5 and O -2.

The state of this polymorph that was run is S39.

The modes are from r²SCAN+rVV10, and the response to a field from r²SCAN, in our DFT code.

Light and a polar vibration of the same frequency mix into a phonon polariton. Its wave vector is k = 2πν√ε(ν), where ε(ν) is ε∞ plus each mode's S/(ν₀² − ν²). The strengths S follow from the Born charges and the modes, and are printed in the log of the infrared spectrum.

With ε∞ of 4.477, 4.727 and 5.039 along x, y and z, and without damping, these give the following. A dash marks a negative permittivity, at which no wave travels. Only the diagonal is used, which is approximate in a crystal of this low symmetry.

| cm⁻¹ | ε xx | ε yy | ε zz | k/2π along x, y, z's fields (cm⁻¹) |
| --- | --- | --- | --- | --- |
| 15.4 | 30.35 | 39.17 | 72.36 | 85 96 131 |
| 30.4 | 30.90 | 40.05 | 74.70 | 169 192 263 |
| 45.4 | 31.93 | 41.70 | 79.12 | 257 293 404 |
| 60.4 | 33.68 | 44.54 | 87.21 | 351 403 564 |
| 75.4 | 12.82 | 51.10 | -1145.03 | 270 539 – |
| 90.4 | 37.40 | 53.10 | 113.68 | 553 659 964 |
| 105.4 | 44.94 | 56.14 | 115.44 | 707 790 1132 |
| 120.4 | 126.99 | -55.58 | 250.73 | 1357 – 1906 |
| 135.4 | -11.16 | 56.40 | -2692.67 | – 1017 – |
| 150.4 | 73.32 | -140.24 | -59.42 | 1288 – – |
| 165.4 | -39.46 | 60.58 | -174.74 | – 1287 – |
| 180.4 | 14.08 | -26.20 | 74.26 | 677 – 1555 |
| 195.4 | 52.86 | 54.22 | -11.71 | 1421 1439 – |
| 210.4 | -328.45 | 584.41 | -717.70 | – 5086 – |
| 225.4 | 6.17 | -121.80 | -43.90 | 560 – – |
| 240.4 | -53.75 | -38.51 | 7.03 | – – 637 |
| 255.4 | -39.28 | -23.64 | -69.35 | – – – |
| 270.4 | 187.19 | -3.16 | 457.90 | 3700 – 5786 |
| 285.4 | -1.13 | -87.56 | 244.01 | – – 4458 |
| 300.4 | -23.20 | -14.77 | -61.81 | – – – |
| 315.4 | -16.53 | -23.52 | -24.56 | – – – |
| 330.4 | -7.58 | -8.53 | -16.75 | – – – |
| 345.4 | -9.00 | -4.07 | -20.62 | – – – |
| 360.4 | -5.17 | -0.39 | -8.29 | – – – |
| 375.4 | -2.74 | 5.13 | -6.74 | – 851 – |
| 390.4 | -0.57 | 66.26 | -5.67 | – 3178 – |
| 405.4 | 2.74 | -10.52 | -3.14 | 671 – – |
| 420.4 | 7.48 | -3.13 | -1.83 | 1150 – – |
| 435.4 | -4.07 | -0.49 | -1.00 | – – – |
| 450.4 | -5.17 | 1.92 | 0.49 | – 624 316 |
| 465.4 | -4.40 | 4.12 | 2.66 | – 945 759 |
| 480.4 | 3.24 | 6.89 | 5.83 | 865 1261 1160 |
| 495.4 | 5.68 | 11.98 | 10.45 | 1181 1715 1602 |
| 510.4 | 9.52 | 37.67 | 19.04 | 1575 3132 2227 |
| 525.4 | 153.88 | -21.45 | 558.21 | 6517 – 12413 |
| 540.4 | 5.19 | -0.77 | -6.46 | 1231 – – |
| 555.4 | 13.09 | -3.68 | 10.16 | 2010 – 1770 |
| 570.4 | 37.11 | 0.60 | 22.91 | 3475 441 2730 |
| 585.4 | -24.69 | 3.21 | -25.64 | – 1049 – |
| 600.4 | 0.64 | 5.99 | -15.50 | 481 1469 – |
| 615.4 | -22.67 | 10.59 | -1.94 | – 2003 – |
| 630.4 | -56.07 | 29.20 | -45.99 | – 3407 – |
| 645.4 | -10.18 | -23.23 | -8.35 | – – – |
| 660.4 | -5.56 | -3.72 | 5.54 | – – 1554 |
| 675.4 | -3.48 | 1.93 | -12.98 | – 939 – |
| 690.4 | -2.07 | 7.48 | -6.74 | – 1888 – |
| 705.4 | -1.03 | 22.29 | -4.69 | – 3330 – |
| 720.4 | -0.14 | -72.57 | -3.48 | – – – |
| 735.4 | 0.72 | -14.73 | -2.62 | 623 – – |
| 750.4 | 1.73 | -7.90 | -1.96 | 986 – – |
| 765.4 | 3.45 | -5.07 | -1.42 | 1422 – – |
| 780.4 | 13.37 | -3.46 | -0.97 | 2853 – – |
| 795.4 | -3.76 | -2.38 | -0.58 | – – – |
| 810.4 | 0.57 | -1.60 | -0.23 | 612 – – |
| 825.4 | 10.91 | -0.98 | -0.01 | 2727 – – |
| 840.4 | -2.73 | -0.58 | 0.31 | – – 472 |
| 855.4 | -0.74 | -0.14 | 0.56 | – – 639 |
| 870.4 | 0.07 | 0.20 | 0.78 | 224 394 768 |
| 885.4 | 0.53 | 0.50 | 0.98 | 647 627 875 |
| 900.4 | 0.87 | 0.76 | 1.16 | 839 784 971 |
| 915.4 | 1.13 | 0.99 | 1.33 | 974 909 1056 |
| 930.4 | 1.32 | 1.19 | 1.49 | 1070 1014 1135 |
| 945.4 | 1.52 | 1.37 | 1.63 | 1167 1107 1208 |
| 960.4 | 1.69 | 1.54 | 1.77 | 1247 1190 1277 |
| 975.4 | 1.83 | 1.69 | 1.89 | 1319 1266 1343 |
| 990.4 | 1.96 | 1.82 | 2.01 | 1385 1337 1405 |
| 1005.4 | 2.07 | 1.95 | 2.12 | 1447 1404 1465 |
| 1020.4 | 2.18 | 2.07 | 2.23 | 1505 1467 1523 |
| 1035.4 | 2.27 | 2.17 | 2.33 | 1561 1527 1579 |
| 1050.4 | 2.36 | 2.27 | 2.42 | 1614 1584 1633 |
| 1065.4 | 2.44 | 2.37 | 2.51 | 1666 1640 1686 |
| 1080.4 | 2.52 | 2.46 | 2.59 | 1716 1693 1738 |
| 1095.4 | 2.59 | 2.54 | 2.67 | 1764 1745 1789 |
| 1110.4 | 2.66 | 2.62 | 2.74 | 1811 1796 1838 |
| 1125.4 | 2.72 | 2.69 | 2.81 | 1857 1845 1887 |
| 1140.4 | 2.78 | 2.76 | 2.88 | 1902 1893 1935 |
| 1155.4 | 2.84 | 2.82 | 2.94 | 1947 1941 1982 |

Where some of the whole tensor's principal values are negative and others positive the crystal is hyperbolic, and guides light on cones. These are the ranges over which the number of negative values stays the same, leaving out those narrower than 3 cm⁻¹:

| From (cm⁻¹) | To (cm⁻¹) | Signs |
| --- | --- | --- |
| 118 | 122 | one principal value negative |
| 123 | 127 | one principal value negative |
| 135 | 149 | one principal value negative |
| 181 | 185 | one principal value negative |
| 191 | 196 | one principal value negative |
| 213 | 217 | two negative |
| 233 | 239 | all three negative |
| 243 | 247 | all three negative |
| 249 | 254 | all three negative |
| 255 | 259 | all three negative |
| 260 | 265 | all three negative |
| 272 | 278 | one principal value negative |
| 286 | 290 | all three negative |
| 294 | 298 | all three negative |
| 306 | 310 | all three negative |
| 314 | 334 | all three negative |
| 335 | 344 | all three negative |
| 345 | 358 | all three negative |
| 362 | 377 | two negative |
| 377 | 386 | two negative |
| 386 | 392 | two negative |
| 394 | 399 | two negative |
| 403 | 406 | two negative |
| 407 | 419 | two negative |
| 419 | 428 | two negative |
| 430 | 433 | all three negative |
| 433 | 436 | two negative |
| 444 | 447 | one principal value negative |
| 450 | 454 | one principal value negative |
| 526 | 541 | two negative |
| 541 | 546 | one principal value negative |
| 548 | 560 | two negative |
| 560 | 564 | one principal value negative |
| 564 | 567 | two negative |
| 568 | 571 | one principal value negative |
| 573 | 578 | one principal value negative |
| 578 | 581 | two negative |
| 582 | 598 | one principal value negative |
| 599 | 611 | one principal value negative |
| 613 | 628 | one principal value negative |
| 628 | 637 | two negative |
| 642 | 656 | all three negative |
| 657 | 666 | two negative |
| 666 | 669 | all three negative |
| 670 | 716 | two negative |
| 717 | 723 | all three negative |
| 723 | 785 | two negative |
| 785 | 808 | all three negative |
| 808 | 820 | two negative |
| 829 | 836 | two negative |
| 836 | 842 | two negative |
| 843 | 861 | two negative |
| 861 | 869 | one principal value negative |

A flat face binds a surface polariton near where ε rises through −1, and a small sphere resonates where it rises through −2. Taking each axis as if it were isotropic, and leaving out crossings that lie within 1 cm⁻¹ of a mode with strength along that axis:

| Axis | ε = −1 (cm⁻¹) | ε = −2 (cm⁻¹) |
| --- | --- | --- |
| x | 127, 136, 242, 272, 334, 388, 441, 455, 466, 533, 620, 706, 803, 851 | 127, 136, 241, 267, 272, 333, 380, 434, 441, 532, 620, 691, 800, 844 |
| y | 123, 153, 162, 230, 271, 312, 427, 433, 540, 563, 667, 825 | 123, 153, 162, 230, 271, 312, 354, 424, 539, 560, 664, 802 |
| z | 177, 184, 209, 232, 240, 247, 265, 269, 284, 298, 426, 458, 545, 567, 597, 611, 616, 656, 779 | 184, 196, 209, 232, 240, 247, 265, 269, 284, 298, 417, 458, 544, 567, 597, 610, 615, 654, 749 |

With a break of under 0.5 cm⁻¹ taken as none, the widest band in which ε is under −1 is 628.2–705.8 cm⁻¹ along x, 716.6–824.8 cm⁻¹ along y and 299.3–425.9 cm⁻¹ along z. Such a band can end within 1 cm⁻¹ of a mode, and so at a crossing that the table leaves out.

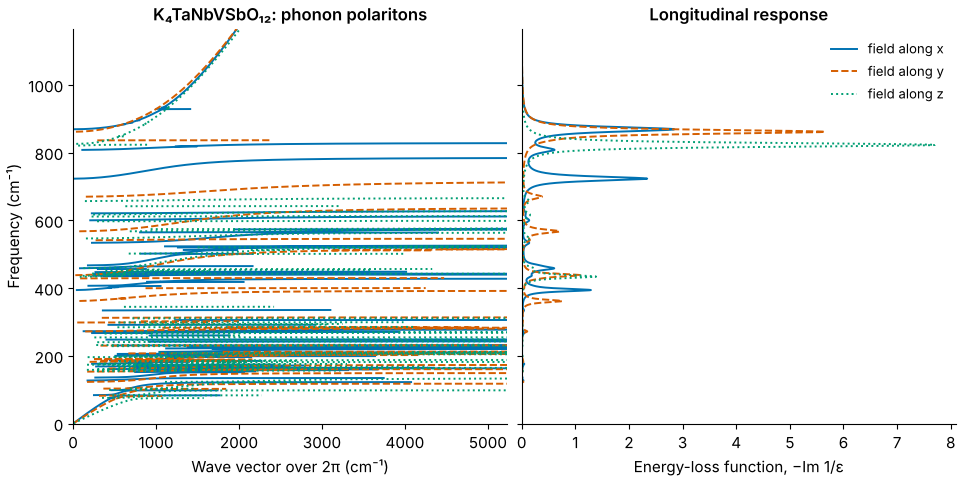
Left: the dispersion of light in polymorph S14 of K4TaNbVSbO12, without damping, for a field along each Cartesian axis. No wave travels where a curve is missing. Right: the energy-loss function with the assumed widths, which peaks at the longitudinal frequencies.

The widest ranges over which it is hyperbolic without a break, on a grid with steps of 0.19 cm⁻¹, are 723–785, 808–869 and 517–571 cm⁻¹.
